# The orderings of Mg2SbP3O12 on framework F2

The nominal charges in Mg2SbP3O12 are Mg +2, Sb +5, P +5 and O -2. This lists ways in which its elements can be arranged on one framework, each relaxed, atoms and cell together. These energies come from a learned interatomic potential, not from DFT, and are for static structures at zero pressure.

Framework F2 was taken from state S5. In its cell of 36 atoms, Mg and Sb share sites, which gives 15 arrangements. With the shared sites taken as alike it has space group P1, and 1 symmetry operations map the cell on itself. Symmetry leaves 15 distinct ones, and all were relaxed. In 4 the atoms left the framework as they relaxed.

The mean cell, in Å and degrees: a 8.044, b 8.180, c 8.619, α 117.9, β 93.8, γ 113.8
Its other atoms, in fractional coordinates:
P 0.212 0.135 0.407
P 0.755 0.171 0.237
P 0.236 0.492 0.079
P 0.784 0.529 0.907
P 0.297 0.909 0.757
P 0.725 0.773 0.578
O 0.197 0.166 0.249
O 0.253 0.061 0.916
O 0.223 0.676 0.238
O 0.494 0.064 0.784
O 0.585 0.500 0.859
O 0.751 0.624 0.399
O 0.794 0.344 0.742
O 0.736 0.121 0.385
O 0.246 0.522 0.919
O 0.202 0.316 0.577
O 0.060 0.284 0.009
O 0.399 0.145 0.462
O 0.546 0.655 0.595
O 0.946 0.737 0.962
O 0.038 0.935 0.368
O 0.794 0.496 0.073
O 0.180 0.824 0.576
O 0.933 0.383 0.315
O 0.289 0.743 0.780
O 0.421 0.505 0.152
O 0.580 0.178 0.174
O 0.730 0.950 0.569
O 0.767 0.991 0.073
O 0.883 0.866 0.734
The shared sites:
1 0.008 0.015 0.999
2 0.554 0.062 0.538
3 0.982 0.255 0.658
4 0.434 0.599 0.778
5 0.997 0.658 0.332
6 0.524 0.330 0.104

Each line gives the elements on the shared sites in that order, the space group before relaxing if it isn't P1, the number of arrangements that symmetry makes the same as this one, the relaxed volume in Å³/atom, and the energy in meV per atom above the lowest state of Mg2SbP3O12 that the search found. 

Mg Sb Mg Sb Mg Mg, ×1, 11.97, +40.7
Mg Sb Mg Mg Sb Mg, ×1, 12.03, +48.8
Mg Mg Mg Sb Sb Mg, ×1, 11.85, +22.2
Sb Mg Sb Mg Mg Mg, ×1, 12.43, +71.7, left the framework
Mg Mg Mg Sb Mg Sb, ×1, 11.97, +55.7
Mg Mg Mg Mg Sb Sb, ×1, 12.25, +72.1
Mg Sb Mg Mg Mg Sb, ×1, 12.85, +18.4, left the framework
Mg Mg Sb Sb Mg Mg, ×1, 12.59, +63.8, left the framework
Sb Mg Mg Mg Mg Sb, ×1, 12.26, +51.7
Mg Mg Sb Mg Sb Mg, ×1, 11.01, 0.0
Mg Sb Sb Mg Mg Mg, ×1, 11.24, +84.0, left the framework
Sb Sb Mg Mg Mg Mg, ×1, 11.79, +22.5
Sb Mg Mg Mg Sb Mg, ×1, 12.34, +4.3
Sb Mg Mg Sb Mg Mg, ×1, 11.67, +53.0
Mg Mg Sb Mg Mg Sb, ×1, 11.85, +115.0

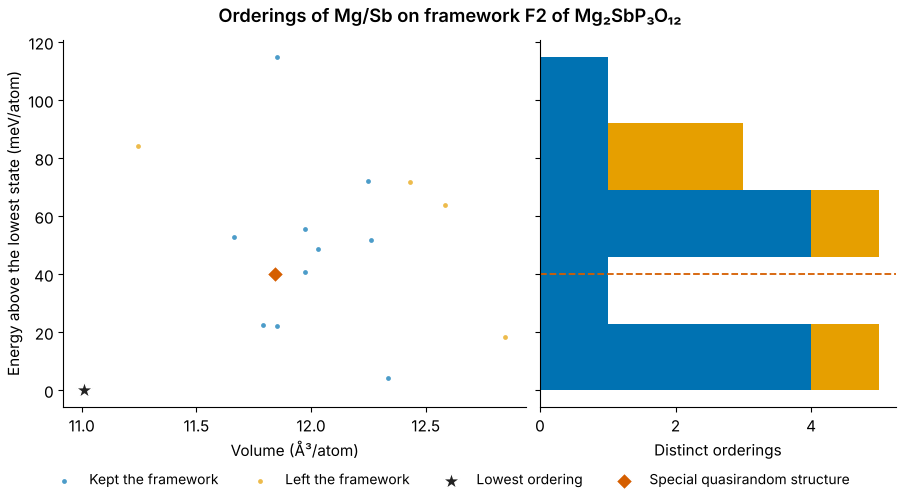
The 15 distinct orderings of Mg/Sb in the 36-atom cell of framework F2 lie from 0.0 to +115.0 meV/atom once relaxed. The special quasirandom structure lies at +40.0. The mean over all arrangements is +48.3. In 4 the atoms left the framework.
